# Inelastic neutron scattering: Mg3TeI10, polymorph S1

The nominal charges in Mg3TeI10 are Mg +2, Te +4 and I -1.

The phonons here are calculated in the learned interatomic potential that was used for the structure search.

A neutron that creates a phonon loses that phonon's energy, so the scattering at each momentum transfer Q maps the spectrum. For one mode of angular frequency ω and eigenvector e, the strength is |Σ b·exp(−Q·U·Q/2)·(Q·e)/√m|²·(n + 1)·ħ/(2ω). Σ runs over the primitive cell's N atoms, b is the natural element's coherent scattering length in pymatgen's table, U the atom's mean square displacement, m its mass and n the mode's occupation. The dynamical matrix is taken at Q with the atoms' positions in its phases, so e already holds the phase factor through which the atoms interfere. S(Q, E) is the sum of the strengths in an energy bin, averaged over the directions of Q, and divided by N and by the bin's width. Modes under 0.1 THz are left out.

## Polymorph S1

The phonons are the learned potential's, from a supercell of 168 atoms. In each of 40 shells of Q, 0.25 1/Å thick, 100 vectors were drawn at random. The table gives S(Q, E) in thousandths of fm² per meV and atom, averaged over ranges of Q in 1/Å. Empty rows are skipped. Below the optical modes the scattering comes from few of the vectors, and is the least sure. Warming fills the low modes, but its thermal factor also weakens every one-phonon line, so the warm spectrum can lie under the cold one at high energies.

| Energy (meV) | 20 K, Q 0 to 2 | 20 K, Q 2 to 4 | 20 K, Q 4 to 6 | 20 K, Q 6 to 8 | 20 K, Q 8 to 10 | 300 K, Q 2 to 10 |
| --- | --- | --- | --- | --- | --- | --- |
| 0.0 to 0.9 | 6.4 | 19.2 | 15.3 | 54.2 | 28.8 | 160.6 |
| 0.9 to 1.8 | 7.1 | 25.4 | 72.3 | 178.1 | 305.6 | 520.7 |
| 1.8 to 2.7 | 5.6 | 42.7 | 97.8 | 171.9 | 283.1 | 460.2 |
| 2.7 to 3.6 | 5.4 | 51.6 | 104.3 | 190.7 | 319.1 | 413.0 |
| 3.6 to 4.5 | 7.5 | 66.5 | 161.3 | 284.7 | 440.8 | 487.2 |
| 4.5 to 5.4 | 6.8 | 66.2 | 153.8 | 307.6 | 410.1 | 409.6 |
| 5.4 to 6.3 | 5.1 | 57.9 | 136.5 | 250.0 | 364.1 | 330.8 |
| 6.3 to 7.2 | 3.6 | 42.0 | 107.8 | 205.2 | 254.1 | 244.4 |
| 7.2 to 8.1 | 3.7 | 47.3 | 116.9 | 214.2 | 338.4 | 257.0 |
| 8.1 to 9.0 | 7.1 | 64.4 | 156.3 | 291.1 | 455.4 | 316.1 |
| 9.0 to 9.9 | 4.7 | 42.5 | 118.4 | 225.8 | 320.1 | 230.5 |
| 9.9 to 10.8 | 2.7 | 22.3 | 59.2 | 110.3 | 170.8 | 112.9 |
| 10.8 to 11.6 | 2.2 | 20.0 | 59.2 | 101.6 | 143.7 | 95.4 |
| 11.6 to 12.5 | 2.5 | 20.3 | 53.6 | 90.6 | 160.7 | 81.4 |
| 12.5 to 13.4 | 2.8 | 20.0 | 59.6 | 93.8 | 149.5 | 85.7 |
| 13.4 to 14.3 | 0.8 | 5.9 | 14.3 | 22.9 | 36.4 | 18.4 |
| 14.3 to 15.2 | 1.3 | 6.8 | 19.8 | 35.9 | 45.1 | 21.9 |
| 15.2 to 16.1 | 0.6 | 3.3 | 7.3 | 11.8 | 17.6 | 8.1 |
| 16.1 to 17.0 | 0.4 | 2.0 | 5.0 | 11.0 | 13.4 | 5.9 |
| 17.0 to 17.9 | 0.5 | 2.1 | 5.2 | 10.6 | 14.6 | 6.1 |
| 17.9 to 18.8 | 0.1 | 0.7 | 1.4 | 3.6 | 4.2 | 1.8 |
| 18.8 to 19.7 | 0.1 | 0.7 | 1.7 | 3.6 | 4.7 | 1.8 |
| 19.7 to 20.6 | 0.3 | 1.4 | 3.6 | 6.6 | 8.7 | 3.6 |
| 20.6 to 21.5 | 4.4 | 24.7 | 61.6 | 115.7 | 164.0 | 64.0 |
| 21.5 to 22.4 | 7.8 | 49.8 | 114.0 | 215.1 | 316.5 | 126.5 |
| 22.4 to 23.3 | 2.9 | 13.8 | 37.0 | 66.1 | 99.3 | 37.1 |
| 23.3 to 24.2 | 2.0 | 8.9 | 23.9 | 38.6 | 53.6 | 22.8 |
| 24.2 to 25.1 | 3.9 | 20.6 | 50.5 | 96.8 | 132.7 | 47.9 |
| 25.1 to 26.0 | 3.2 | 17.7 | 44.8 | 74.6 | 108.1 | 37.1 |
| 26.0 to 26.9 | 0.8 | 4.9 | 15.3 | 30.9 | 34.0 | 13.5 |
| 26.9 to 27.8 | 0.8 | 4.0 | 17.5 | 21.7 | 30.7 | 11.9 |
| 27.8 to 28.7 | 1.0 | 4.4 | 18.3 | 25.7 | 41.8 | 14.1 |
| 28.7 to 29.6 | 2.1 | 14.5 | 35.6 | 57.8 | 82.8 | 28.5 |
| 29.6 to 30.5 | 1.4 | 10.3 | 25.3 | 41.8 | 57.3 | 21.2 |
| 30.5 to 31.4 | 2.1 | 11.1 | 28.1 | 45.0 | 66.7 | 23.4 |
| 31.4 to 32.3 | 1.4 | 9.3 | 24.9 | 37.8 | 57.0 | 19.8 |
| 32.3 to 33.2 | 0.5 | 3.8 | 7.7 | 13.6 | 24.4 | 7.2 |
| 33.2 to 34.1 | 0.1 | 0.9 | 1.5 | 3.6 | 4.0 | 1.4 |
| 34.1 to 34.9 | 0.1 | 0.4 | 1.0 | 2.3 | 3.2 | 0.8 |

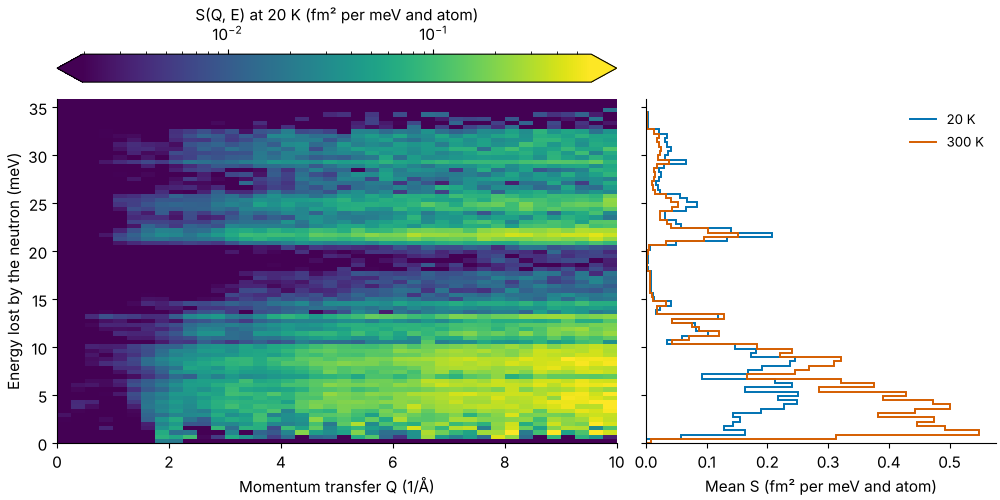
The coherent one-phonon scattering by a powder of S1 at 20 K (left, on a logarithmic scale), and its mean over Q from 2 to 10 1/Å at two temperatures (right). The speckle comes from sampling 100 vectors in each shell of Q.

These are the peaks of the mean spectrum at 20 K. A peak is a bin, 0.45 meV wide, that stands over three combined standard errors above the dip between it and any higher one. The search starts after the first bin that lies wholly above 0.1 THz, and at most the ten highest are listed.

| Energy (meV) | THz | S (fm² per meV and atom) | Standard error of S over ten batches of directions |
| --- | --- | --- | --- |
| 5.2 | 1.25 | 0.2508 | ±0.0060 |
| 6.0 | 1.46 | 0.2409 | ±0.0072 |
| 8.7 | 2.11 | 0.2459 | ±0.0082 |
| 11.4 | 2.76 | 0.1027 | ±0.0039 |
| 13.2 | 3.20 | 0.1188 | ±0.0028 |
| 14.6 | 3.52 | 0.0403 | ±0.0011 |
| 21.7 | 5.25 | 0.2075 | ±0.0034 |
| 24.9 | 6.01 | 0.0838 | ±0.0026 |
| 29.3 | 7.10 | 0.0653 | ±0.0021 |

## Limits

As a test, six supercells were drawn from the harmonic phonons' own distribution of displacements, with zero-point motion. This is the rms force that the harmonic constants miss in them, as a share of the whole, at the first of 100, 300 and 600 K where it passes 40%. A large share need not shift an element's mean frequency much.

| T (K) | All atoms of S1 | Mg | Te | I |
| --- | --- | --- | --- | --- |
| 600 | 43% | 48% | 36% | 42% |

The bars cover the sampling alone. Incoherent scattering, absorption, scattering by several phonons and the modes' widths are left out, as is which Q and E an instrument can reach. With the force constants interpolated between the supercell's own wave vectors, S1 has imaginary modes down to 0.09i THz, which are left out of any sum that meets them. At q = (0, 0, 1/4) in the conventional cell's reciprocal axes, interpolation gives 0.09i THz, and a supercell that holds that wave vector gives 0.19 THz. So that mode is an artefact of the interpolation. In S1 43% of the rms force at 600 K isn't harmonic, so its values at that temperature and above are rough. No separate long-range electric term is added to the phonons, so the splitting of longitudinal from transverse optical modes is missing at Γ and rough near it.
